# Permittivity and Born charges: Ba2Ge3Br16, polymorph S1

The nominal charges in Ba2Ge3Br16 are Ba +2, Ge +4 and Br -1.

## The electrons' response

A steady field polarises the electrons while the nuclei stay where they are. Density-functional perturbation theory gives that response, local fields included, here in r²SCAN in our DFT code, starting from a mesh of 3×3×1 k-points. The cell is the one that was relaxed for the vibrations, in r²SCAN+rVV10, and the axes are its Cartesian ones. The gap in this run is 2.67 eV.

It returned the following, as our script lays it out, with the sites numbered from 0 in the order Ge1, Ge2, Ge3, Ge4, Ge5, Ge6, Br1, Br2, Br3, Br4, Br5, Br6, Br7, Br8, Br9, Br10, Br11, Br12, Br13, Br14, Br15, Br16, Br17, Br18, Br19, Br20, Br21, Br22, Br23, Br24, Br25, Br26, Br27, Br28, Br29, Br30, Br31, Br32, Ba1, Ba2, Ba3, Ba4.

```
  ε∞ (high-frequency dielectric tensor):
        3.275706     0.004413     0.038228
        0.004413     3.092136     0.000432
        0.038228     0.000432     3.327004
  Born effective charges Z* (e; rows j = field, columns β = displacement):
    site 0:
          2.569168     0.001726    -0.000109
          0.026429     2.569572    -0.069559
         -0.075612     0.026021     2.776277
    site 1:
          2.495661    -0.020709    -0.001285
          0.026153     2.612737     0.069351
         -0.074438    -0.021199     2.764084
    site 2:
          2.508783    -0.022044     0.035926
          0.047543     2.641049     0.000993
          0.001967    -0.005903     2.971918
    site 3:
          2.569897    -0.030433     0.001006
         -0.024534     2.570231     0.071025
         -0.075640    -0.026294     2.775939
    site 4:
          2.494146    -0.000374     0.003377
          0.075806     2.621864    -0.072152
         -0.073020     0.016245     2.753165
    site 5:
          2.508204    -0.011967     0.032311
          0.081141     2.630982     0.000022
         -0.003272     0.004078     2.977886
    site 6:
         -1.556809     0.261771    -0.009089
          0.219338    -1.276605    -0.053016
         -0.042295    -0.113154    -1.478677
    site 7:
         -1.496891     0.259598    -0.074841
          0.272782    -1.523305     0.055625
         -0.072410     0.074283    -0.913625
    site 8:
         -1.498540    -0.255842    -0.072244
         -0.270553    -1.524067    -0.053843
         -0.067883    -0.073787    -0.919171
    site 9:
         -1.556446    -0.262244    -0.010647
         -0.220238    -1.277085     0.052502
         -0.042935     0.111814    -1.476329
    site 10:
         -0.653106     0.108268    -0.090399
          0.107532    -0.296989     0.050509
         -0.061465     0.065915    -0.400127
    site 11:
         -0.788351    -0.133433     0.228881
         -0.105010    -0.271759     0.035951
          0.162859     0.075445    -0.735337
    site 12:
         -0.376194    -0.040995    -0.034845
         -0.026645    -0.908928    -0.339635
         -0.028505    -0.518905    -0.805660
    site 13:
         -0.391488    -0.000961    -0.005519
         -0.013266    -1.022383     0.432061
          0.008426     0.544972    -0.802312
    site 14:
         -0.650505    -0.132244    -0.103553
         -0.133083    -0.286574    -0.061806
         -0.055370    -0.077908    -0.397190
    site 15:
         -0.766973     0.115202     0.217467
          0.082246    -0.269180    -0.030028
          0.138539    -0.070461    -0.713776
    site 16:
         -0.349929     0.019910     0.055296
          0.011659    -1.069397    -0.515608
          0.087874    -0.677705    -0.821130
    site 17:
         -0.332585     0.074002    -0.105535
          0.017554    -0.952829     0.418406
         -0.115335     0.649797    -0.803816
    site 18:
         -0.961709    -0.021128    -0.401747
         -0.029743    -0.320668    -0.035967
         -0.438884    -0.029232    -0.735222
    site 19:
         -0.947674    -0.012620     0.384080
         -0.027527    -0.321324     0.021119
          0.437953     0.016458    -0.742257
    site 20:
         -0.285724     0.019859     0.048652
         -0.002326    -1.021571    -0.475443
          0.071998    -0.584304    -0.744074
    site 21:
         -0.286290     0.034294    -0.076498
         -0.003293    -1.001878     0.464362
         -0.086725     0.579638    -0.763810
    site 22:
         -1.563379    -0.256719     0.009166
         -0.217776    -1.274686     0.051192
         -0.030054     0.113220    -1.481834
    site 23:
         -1.560062     0.267261    -0.025655
          0.221352    -1.279484    -0.053382
         -0.054726    -0.112583    -1.468295
    site 24:
         -1.496688     0.255825    -0.073313
          0.271678    -1.523296     0.054191
         -0.070908     0.074612    -0.916532
    site 25:
         -1.499437    -0.259845    -0.074674
         -0.271961    -1.523345    -0.054591
         -0.070376    -0.073325    -0.917136
    site 26:
         -0.651834    -0.101351    -0.090306
         -0.103751    -0.296783    -0.046623
         -0.061095    -0.061573    -0.401151
    site 27:
         -0.790987     0.140445     0.231912
          0.109431    -0.270737    -0.040701
          0.164541    -0.079426    -0.736349
    site 28:
         -0.392291     0.000202     0.002228
          0.001223    -1.023753    -0.430990
          0.002766    -0.544484    -0.800978
    site 29:
         -0.377192     0.038465    -0.043235
          0.013743    -0.907340     0.338059
         -0.022850     0.518556    -0.807400
    site 30:
         -0.633118     0.086471    -0.087979
          0.084585    -0.288266     0.038178
         -0.043056     0.054055    -0.382944
    site 31:
         -0.789996    -0.164477     0.254693
         -0.136514    -0.256105     0.048247
          0.162281     0.085854    -0.734550
    site 32:
         -0.325409    -0.010911     0.041934
         -0.027478    -0.952654    -0.419951
          0.064470    -0.649400    -0.789415
    site 33:
         -0.352625     0.023156    -0.070829
         -0.004712    -1.068571     0.514485
         -0.078654     0.677829    -0.809777
    site 34:
         -0.955519    -0.005995    -0.396763
         -0.021055    -0.320762     0.004238
         -0.432207     0.008798    -0.729180
    site 35:
         -0.951397    -0.011634     0.385434
         -0.019693    -0.321988     0.008451
          0.436216     0.002494    -0.736394
    site 36:
         -0.281965     0.019238     0.062834
         -0.005659    -0.997905    -0.455863
          0.088757    -0.571257    -0.754349
    site 37:
         -0.285576     0.031849    -0.071859
         -0.004188    -1.014560     0.469938
         -0.077455     0.580152    -0.748861
    site 38:
          2.665448    -0.090921    -0.019923
         -0.033638     2.755064     0.110633
          0.109369     0.329302     2.365214
    site 39:
          2.667974     0.089685    -0.019934
          0.033724     2.754957    -0.105922
          0.107739    -0.324352     2.359142
    site 40:
          2.665965     0.085959    -0.015576
          0.032057     2.754232    -0.109115
          0.103995    -0.326003     2.361376
    site 41:
          2.661440    -0.086341    -0.018837
         -0.033330     2.754091     0.114655
          0.105418     0.331716     2.362657
  Z* charge neutrality: 0.01604151 e pre-enforcement
  ε∞ is read to err by 0.005103, Z* by 0.012939 e
```

This build chooses its own k-points for the field. Its relative estimates, times the values, put the error of ε∞ at 0.0051 and that of the charges at 0.0129 e.

The principal values of the electronic permittivity ε∞ are 3.092, 3.255 and 3.347, with a mean of 3.232. Their square roots, 1.758, 1.804 and 1.830, are the refractive indices well below the gap and above the vibrations.

## Born charges

A Born charge Z*(αβ) is the dipole along α that appears for each Å that the atom moves along β, which is also the force along β in a field along α. The charges have to sum to zero over the cell. Our DFT code's raw ones missed that by 0.016 e, which it took off itself. The printed tensors come to the following in e, for one atom of each site:

| Site | Atoms | Mean | Principal values of the symmetric part |
| --- | --- | --- | --- |
| Ge1 | 1 | 2.638 | 2.55 2.57 2.79 |
| Ge2 | 1 | 2.624 | 2.49 2.61 2.77 |
| Ge3 | 1 | 2.707 | 2.51 2.64 2.97 |
| Ge4 | 1 | 2.639 | 2.54 2.59 2.79 |
| Ge5 | 1 | 2.623 | 2.48 2.62 2.77 |
| Ge6 | 1 | 2.706 | 2.50 2.64 2.98 |
| Br1 | 1 | -1.437 | -1.70 -1.50 -1.12 |
| Br2 | 1 | -1.311 | -1.79 -1.24 -0.90 |
| Br3 | 1 | -1.314 | -1.79 -1.25 -0.91 |
| Br4 | 1 | -1.437 | -1.70 -1.49 -1.12 |
| Br5 | 1 | -0.450 | -0.71 -0.38 -0.26 |
| Br6 | 1 | -0.598 | -0.98 -0.57 -0.25 |
| Br7 | 1 | -0.697 | -1.29 -0.42 -0.37 |
| Br8 | 1 | -0.739 | -1.41 -0.41 -0.39 |
| Br9 | 1 | -0.445 | -0.72 -0.38 -0.23 |
| Br10 | 1 | -0.583 | -0.94 -0.56 -0.25 |
| Br11 | 1 | -0.747 | -1.56 -0.39 -0.30 |
| Br12 | 1 | -0.696 | -1.43 -0.38 -0.28 |
| Br13 | 1 | -0.673 | -1.29 -0.41 -0.32 |
| Br14 | 1 | -0.670 | -1.27 -0.42 -0.32 |
| Br15 | 1 | -0.684 | -1.43 -0.36 -0.26 |
| Br16 | 1 | -0.684 | -1.42 -0.38 -0.25 |
| Br17 | 1 | -1.440 | -1.70 -1.49 -1.12 |
| Br18 | 1 | -1.436 | -1.70 -1.49 -1.11 |
| Br19 | 1 | -1.312 | -1.78 -1.25 -0.91 |
| Br20 | 1 | -1.313 | -1.79 -1.25 -0.91 |
| Br21 | 1 | -0.450 | -0.70 -0.38 -0.26 |
| Br22 | 1 | -0.599 | -0.99 -0.57 -0.24 |
| Br23 | 1 | -0.739 | -1.41 -0.41 -0.39 |
| Br24 | 1 | -0.697 | -1.29 -0.43 -0.37 |
| Br25 | 1 | -0.435 | -0.67 -0.37 -0.26 |
| Br26 | 1 | -0.594 | -1.01 -0.56 -0.22 |
| Br27 | 1 | -0.689 | -1.41 -0.38 -0.27 |
| Br28 | 1 | -0.744 | -1.55 -0.39 -0.29 |
| Br29 | 1 | -0.668 | -1.27 -0.41 -0.32 |
| Br30 | 1 | -0.670 | -1.27 -0.42 -0.32 |
| Br31 | 1 | -0.678 | -1.41 -0.38 -0.25 |
| Br32 | 1 | -0.683 | -1.43 -0.37 -0.25 |
| Ba1 | 1 | 2.595 | 2.26 2.67 2.86 |
| Ba2 | 1 | 2.594 | 2.25 2.67 2.86 |
| Ba3 | 1 | 2.594 | 2.25 2.67 2.86 |
| Ba4 | 1 | 2.593 | 2.25 2.66 2.86 |

The mean Born charges are +2.66 on Ge (nominally +4), -0.82 on Br (nominally -1) and +2.59 on Ba (nominally +2). A Born charge differs from the ion's own charge because electrons shift along the bonds as their lengths change. The nominal charges are only those assumed for the formula, and needn't be the ions' own.

## The lattice's part

In a slow field the ions move too, along the modes that were calculated for the vibrations at Γ. A mode with the mass-weighted eigenvector e has the dipole p(α) = Σ Z*(αβ) e(β)/√m, summed over the atoms, and adds 4π(e²/4πε₀) p(α) p(β)/(V ω²) to the permittivity, where e²/4πε₀ = 14.400 eV Å.

For the mode that adds most, at 126 cm⁻¹ (A), |p|² is 0.30474 e²/amu, ω² is 0.05836 eV/Å²/amu and V is 1490.60 Å³. So it adds 4π × 14.400 × 0.30474/(1490.60 × 0.05836) = 0.634 to the trace, or 0.211 to the mean. All the real modes that carry a dipole follow.

| cm⁻¹ | Symmetry | Dipole p (e/√amu) | Δε xx | yy | zz | yz | xz | xy | Mean |
| --- | --- | --- | --- | --- | --- | --- | --- | --- | --- |
| 11.5 | A | 0.0004 -0.0052 0.0003 | 0.000 | 0.007 | 0.000 | 0.000 | 0.000 | 0.000 | 0.002 |
| 14.2 | A | 0.0005 -0.0053 -0.0003 | 0.000 | 0.005 | 0.000 | 0.000 | 0.000 | 0.000 | 0.002 |
| 18.1 | A | 0.0003 -0.0008 -0.0017 | 0.000 | 0.000 | 0.000 | 0.000 | 0.000 | 0.000 | 0.000 |
| 20.6 | A | -0.0022 -0.0008 -0.0084 | 0.000 | 0.000 | 0.006 | 0.001 | 0.001 | 0.000 | 0.002 |
| 24.6 | A | 0.0021 0.0108 -0.0029 | 0.000 | 0.006 | 0.000 | -0.002 | 0.000 | 0.001 | 0.002 |
| 25.2 | A | -0.0137 0.0047 0.0039 | 0.010 | 0.001 | 0.001 | 0.001 | -0.003 | -0.003 | 0.004 |
| 26.4 | A | -0.0258 0.0009 0.0091 | 0.031 | 0.000 | 0.004 | 0.000 | -0.011 | -0.001 | 0.012 |
| 26.9 | A | -0.0020 0.0016 0.0040 | 0.000 | 0.000 | 0.001 | 0.000 | 0.000 | 0.000 | 0.000 |
| 27.1 | A | -0.0084 -0.0003 0.0050 | 0.003 | 0.000 | 0.001 | 0.000 | -0.002 | 0.000 | 0.001 |
| 27.7 | A | -0.0011 -0.0003 -0.0086 | 0.000 | 0.000 | 0.003 | 0.000 | 0.000 | 0.000 | 0.001 |
| 28.7 | A | 0.0043 -0.0017 -0.0028 | 0.001 | 0.000 | 0.000 | 0.000 | 0.000 | 0.000 | 0.000 |
| 29.7 | A | 0.0059 -0.0021 0.0126 | 0.001 | 0.000 | 0.006 | -0.001 | 0.003 | 0.000 | 0.002 |
| 31.2 | A | -0.0033 0.0056 0.0095 | 0.000 | 0.001 | 0.003 | 0.002 | -0.001 | -0.001 | 0.002 |
| 31.3 | A | -0.0051 -0.0002 -0.0018 | 0.001 | 0.000 | 0.000 | 0.000 | 0.000 | 0.000 | 0.000 |
| 31.7 | A | -0.0149 -0.0008 0.0023 | 0.007 | 0.000 | 0.000 | 0.000 | -0.001 | 0.000 | 0.003 |
| 32.5 | A | 0.0031 0.0010 0.0117 | 0.000 | 0.000 | 0.004 | 0.000 | 0.001 | 0.000 | 0.002 |
| 33.1 | A | -0.0067 -0.0069 0.0089 | 0.001 | 0.001 | 0.002 | -0.002 | -0.002 | 0.001 | 0.002 |
| 33.9 | A | 0.0005 0.0033 -0.0038 | 0.000 | 0.000 | 0.000 | 0.000 | 0.000 | 0.000 | 0.000 |
| 34.2 | A | 0.0005 -0.0148 -0.0024 | 0.000 | 0.006 | 0.000 | 0.001 | 0.000 | 0.000 | 0.002 |
| 35.9 | A | 0.0036 -0.0004 0.0021 | 0.000 | 0.000 | 0.000 | 0.000 | 0.000 | 0.000 | 0.000 |
| 36.3 | A | -0.0032 0.0021 0.0022 | 0.000 | 0.000 | 0.000 | 0.000 | 0.000 | 0.000 | 0.000 |
| 37.2 | A | 0.0059 -0.0157 -0.0017 | 0.001 | 0.006 | 0.000 | 0.001 | 0.000 | -0.002 | 0.002 |
| 37.5 | A | -0.0006 -0.0052 -0.0057 | 0.000 | 0.001 | 0.001 | 0.001 | 0.000 | 0.000 | 0.000 |
| 38.0 | A | 0.0036 -0.0043 0.0018 | 0.000 | 0.000 | 0.000 | 0.000 | 0.000 | 0.000 | 0.000 |
| 38.6 | A | -0.0052 -0.0094 -0.0028 | 0.001 | 0.002 | 0.000 | 0.001 | 0.000 | 0.001 | 0.001 |
| 39.0 | A | 0.0063 0.0030 -0.0063 | 0.001 | 0.000 | 0.001 | 0.000 | -0.001 | 0.000 | 0.001 |
| 39.6 | A | -0.0003 0.0099 -0.0012 | 0.000 | 0.002 | 0.000 | 0.000 | 0.000 | 0.000 | 0.001 |
| 41.5 | A | 0.0066 0.0004 -0.0111 | 0.001 | 0.000 | 0.002 | 0.000 | -0.001 | 0.000 | 0.001 |
| 42.0 | A | -0.0018 -0.0060 -0.0119 | 0.000 | 0.001 | 0.003 | 0.001 | 0.000 | 0.000 | 0.001 |
| 42.9 | A | 0.0037 -0.0155 0.0050 | 0.000 | 0.004 | 0.000 | -0.001 | 0.000 | -0.001 | 0.002 |
| 44.2 | A | -0.0037 -0.0069 0.0101 | 0.000 | 0.001 | 0.002 | -0.001 | -0.001 | 0.000 | 0.001 |
| 45.8 | A | 0.0218 -0.0015 0.0007 | 0.008 | 0.000 | 0.000 | 0.000 | 0.000 | -0.001 | 0.003 |
| 48.3 | A | -0.0126 -0.0233 0.0035 | 0.002 | 0.008 | 0.000 | -0.001 | -0.001 | 0.004 | 0.003 |
| 48.9 | A | 0.0232 0.0020 0.0033 | 0.007 | 0.000 | 0.000 | 0.000 | 0.001 | 0.001 | 0.003 |
| 51.4 | A | 0.0456 -0.0055 -0.0069 | 0.026 | 0.000 | 0.001 | 0.000 | -0.004 | -0.003 | 0.009 |
| 53.5 | A | -0.0035 0.0026 0.0002 | 0.000 | 0.000 | 0.000 | 0.000 | 0.000 | 0.000 | 0.000 |
| 55.8 | A | -0.0046 -0.0308 -0.0002 | 0.000 | 0.010 | 0.000 | 0.000 | 0.000 | 0.001 | 0.003 |
| 56.3 | A | -0.0013 0.0253 0.0021 | 0.000 | 0.007 | 0.000 | 0.001 | 0.000 | 0.000 | 0.002 |
| 57.6 | A | -0.0083 0.0010 0.0007 | 0.001 | 0.000 | 0.000 | 0.000 | 0.000 | 0.000 | 0.000 |
| 61.3 | A | 0.0001 0.0022 0.0000 | 0.000 | 0.000 | 0.000 | 0.000 | 0.000 | 0.000 | 0.000 |
| 62.6 | A | -0.0021 -0.0715 0.0005 | 0.000 | 0.043 | 0.000 | 0.000 | 0.000 | 0.001 | 0.014 |
| 65.4 | A | -0.0008 0.0011 -0.0001 | 0.000 | 0.000 | 0.000 | 0.000 | 0.000 | 0.000 | 0.000 |
| 69.1 | A | -0.0017 0.0008 0.0004 | 0.000 | 0.000 | 0.000 | 0.000 | 0.000 | 0.000 | 0.000 |
| 69.3 | A | 0.0027 -0.0007 -0.0009 | 0.000 | 0.000 | 0.000 | 0.000 | 0.000 | 0.000 | 0.000 |
| 72.2 | A | -0.0051 -0.0192 0.0010 | 0.000 | 0.002 | 0.000 | 0.000 | 0.000 | 0.001 | 0.001 |
| 72.8 | A | -0.0377 -0.0029 0.0026 | 0.009 | 0.000 | 0.000 | 0.000 | -0.001 | 0.001 | 0.003 |
| 74.6 | A | -0.0007 0.0008 0.0022 | 0.000 | 0.000 | 0.000 | 0.000 | 0.000 | 0.000 | 0.000 |
| 74.8 | A | 0.0411 -0.0178 -0.0030 | 0.010 | 0.002 | 0.000 | 0.000 | -0.001 | -0.004 | 0.004 |
| 77.5 | A | 0.0028 -0.0127 -0.0004 | 0.000 | 0.001 | 0.000 | 0.000 | 0.000 | 0.000 | 0.000 |
| 78.9 | A | 0.0401 0.0528 -0.0089 | 0.009 | 0.015 | 0.000 | -0.002 | -0.002 | 0.011 | 0.008 |
| 79.1 | A | 0.1604 0.0481 -0.0422 | 0.136 | 0.012 | 0.009 | -0.011 | -0.036 | 0.041 | 0.052 |
| 79.7 | A | -0.0528 0.1459 0.0143 | 0.014 | 0.111 | 0.001 | 0.011 | -0.004 | -0.040 | 0.042 |
| 79.7 | A | 0.0393 -0.0483 -0.0068 | 0.008 | 0.012 | 0.000 | 0.002 | -0.001 | -0.010 | 0.007 |
| 81.3 | A | 0.0157 -0.0078 -0.0101 | 0.001 | 0.000 | 0.001 | 0.000 | -0.001 | -0.001 | 0.001 |
| 82.5 | A | 0.0017 0.0033 -0.0041 | 0.000 | 0.000 | 0.000 | 0.000 | 0.000 | 0.000 | 0.000 |
| 83.2 | A | 0.0762 0.0001 -0.1054 | 0.028 | 0.000 | 0.053 | 0.000 | -0.038 | 0.000 | 0.027 |
| 83.6 | A | -0.0103 -0.0027 0.0092 | 0.001 | 0.000 | 0.000 | 0.000 | 0.000 | 0.000 | 0.000 |
| 84.3 | A | -0.0216 0.0033 0.0058 | 0.002 | 0.000 | 0.000 | 0.000 | -0.001 | 0.000 | 0.001 |
| 85.6 | A | -0.0393 0.0063 0.0010 | 0.007 | 0.000 | 0.000 | 0.000 | 0.000 | -0.001 | 0.002 |
| 86.0 | A | 0.0456 0.0108 -0.0075 | 0.009 | 0.001 | 0.000 | 0.000 | -0.002 | 0.002 | 0.003 |
| 86.6 | A | 0.0125 0.0106 0.0163 | 0.001 | 0.000 | 0.001 | 0.001 | 0.001 | 0.001 | 0.001 |
| 87.6 | A | 0.2080 0.0022 -0.0179 | 0.186 | 0.000 | 0.001 | 0.000 | -0.016 | 0.002 | 0.063 |
| 89.7 | A | 0.3138 -0.0016 -0.0593 | 0.404 | 0.000 | 0.014 | 0.000 | -0.076 | -0.002 | 0.140 |
| 89.9 | A | -0.0267 0.0002 0.0063 | 0.003 | 0.000 | 0.000 | 0.000 | -0.001 | 0.000 | 0.001 |
| 91.3 | A | -0.0590 -0.0008 0.0190 | 0.014 | 0.000 | 0.001 | 0.000 | -0.004 | 0.000 | 0.005 |
| 93.8 | A | 0.0352 0.0017 -0.0289 | 0.005 | 0.000 | 0.003 | 0.000 | -0.004 | 0.000 | 0.003 |
| 98.9 | A | -0.0034 0.0017 0.0040 | 0.000 | 0.000 | 0.000 | 0.000 | 0.000 | 0.000 | 0.000 |
| 99.5 | A | -0.0005 -0.0009 -0.0011 | 0.000 | 0.000 | 0.000 | 0.000 | 0.000 | 0.000 | 0.000 |
| 104.4 | A | 0.0055 0.1098 0.0007 | 0.000 | 0.036 | 0.000 | 0.000 | 0.000 | 0.002 | 0.012 |
| 105.3 | A | -0.0736 0.0118 -0.1303 | 0.016 | 0.000 | 0.051 | -0.005 | 0.029 | -0.003 | 0.022 |
| 106.6 | A | -0.1061 -0.0728 0.0166 | 0.033 | 0.015 | 0.001 | -0.004 | -0.005 | 0.022 | 0.016 |
| 107.1 | A | -0.1111 0.1485 0.0288 | 0.036 | 0.063 | 0.002 | 0.012 | -0.009 | -0.047 | 0.034 |
| 107.2 | A | 0.2732 0.0578 -0.0731 | 0.214 | 0.010 | 0.015 | -0.012 | -0.057 | 0.045 | 0.080 |
| 108.4 | A | -0.0245 -0.0378 -0.0140 | 0.002 | 0.004 | 0.001 | 0.001 | 0.001 | 0.003 | 0.002 |
| 108.8 | A | -0.0237 -0.0101 0.0836 | 0.002 | 0.000 | 0.019 | -0.002 | -0.006 | 0.001 | 0.007 |
| 109.2 | A | 0.0372 -0.0091 -0.0326 | 0.004 | 0.000 | 0.003 | 0.001 | -0.003 | -0.001 | 0.002 |
| 109.6 | A | -0.0014 -0.0076 -0.0347 | 0.000 | 0.000 | 0.003 | 0.001 | 0.000 | 0.000 | 0.001 |
| 109.9 | A | -0.0090 0.1624 0.0163 | 0.000 | 0.072 | 0.001 | 0.007 | 0.000 | -0.004 | 0.024 |
| 110.8 | A | -0.0284 -0.0241 -0.1423 | 0.002 | 0.002 | 0.054 | 0.009 | 0.011 | 0.002 | 0.019 |
| 111.0 | A | 0.0259 -0.0705 0.1580 | 0.002 | 0.013 | 0.067 | -0.030 | 0.011 | -0.005 | 0.027 |
| 111.2 | A | -0.0169 0.0388 0.1046 | 0.001 | 0.004 | 0.029 | 0.011 | -0.005 | -0.002 | 0.011 |
| 111.7 | A | 0.0097 0.0445 -0.0056 | 0.000 | 0.005 | 0.000 | -0.001 | 0.000 | 0.001 | 0.002 |
| 112.1 | A | 0.0239 -0.0120 0.0260 | 0.002 | 0.000 | 0.002 | -0.001 | 0.002 | -0.001 | 0.001 |
| 112.9 | A | -0.0069 -0.1683 -0.0228 | 0.000 | 0.073 | 0.001 | 0.010 | 0.000 | 0.003 | 0.025 |
| 113.1 | A | -0.0218 -0.0086 -0.0201 | 0.001 | 0.000 | 0.001 | 0.000 | 0.001 | 0.000 | 0.001 |
| 114.0 | A | -0.0024 -0.0254 -0.0028 | 0.000 | 0.002 | 0.000 | 0.000 | 0.000 | 0.000 | 0.001 |
| 117.2 | A | -0.1295 -0.0045 -0.2749 | 0.040 | 0.000 | 0.182 | 0.003 | 0.086 | 0.001 | 0.074 |
| 118.5 | A | -0.0118 0.0640 -0.0566 | 0.000 | 0.010 | 0.008 | -0.009 | 0.002 | -0.002 | 0.006 |
| 119.0 | A | -0.0204 0.0079 0.2734 | 0.001 | 0.000 | 0.174 | 0.005 | -0.013 | 0.000 | 0.059 |
| 119.2 | A | -0.0006 -0.0256 0.0211 | 0.000 | 0.002 | 0.001 | -0.001 | 0.000 | 0.000 | 0.001 |
| 119.8 | A | 0.1483 0.0047 -0.1066 | 0.051 | 0.000 | 0.026 | -0.001 | -0.036 | 0.002 | 0.026 |
| 125.4 | A | 0.4172 -0.0229 0.2322 | 0.365 | 0.001 | 0.113 | -0.011 | 0.203 | -0.020 | 0.160 |
| 126.0 | A | -0.0157 -0.5517 -0.0131 | 0.001 | 0.633 | 0.000 | 0.015 | 0.000 | 0.018 | 0.211 |
| 128.7 | A | -0.0031 -0.0069 0.0006 | 0.000 | 0.000 | 0.000 | 0.000 | 0.000 | 0.000 | 0.000 |
| 132.0 | A | 0.0036 -0.0003 0.0046 | 0.000 | 0.000 | 0.000 | 0.000 | 0.000 | 0.000 | 0.000 |
| 132.8 | A | -0.0026 0.0191 0.0035 | 0.000 | 0.001 | 0.000 | 0.000 | 0.000 | 0.000 | 0.000 |
| 133.3 | A | 0.0006 0.0792 -0.0007 | 0.000 | 0.012 | 0.000 | 0.000 | 0.000 | 0.000 | 0.004 |
| 135.7 | A | -0.1027 -0.0007 0.3476 | 0.019 | 0.000 | 0.217 | 0.000 | -0.064 | 0.000 | 0.078 |
| 138.6 | A | 0.0039 -0.0010 -0.0072 | 0.000 | 0.000 | 0.000 | 0.000 | 0.000 | 0.000 | 0.000 |
| 220.2 | A | -0.0072 -0.0284 -0.0116 | 0.000 | 0.001 | 0.000 | 0.000 | 0.000 | 0.000 | 0.000 |
| 220.7 | A | 0.0357 -0.0015 0.1035 | 0.001 | 0.000 | 0.007 | 0.000 | 0.003 | 0.000 | 0.003 |
| 221.6 | A | -0.0002 -0.0284 -0.0008 | 0.000 | 0.001 | 0.000 | 0.000 | 0.000 | 0.000 | 0.000 |
| 222.0 | A | -0.0336 0.0004 -0.0648 | 0.001 | 0.000 | 0.003 | 0.000 | 0.001 | 0.000 | 0.001 |
| 225.5 | A | -0.0014 -0.0012 -0.0069 | 0.000 | 0.000 | 0.000 | 0.000 | 0.000 | 0.000 | 0.000 |
| 225.7 | A | -0.0013 0.0006 -0.0352 | 0.000 | 0.000 | 0.001 | 0.000 | 0.000 | 0.000 | 0.000 |
| 306.4 | A | 0.5092 0.1594 -0.4880 | 0.091 | 0.009 | 0.084 | -0.027 | -0.087 | 0.029 | 0.061 |
| 308.0 | A | -0.0390 0.0594 0.0388 | 0.001 | 0.001 | 0.001 | 0.001 | -0.001 | -0.001 | 0.001 |
| 309.1 | A | 0.1789 -0.1461 -0.0628 | 0.011 | 0.007 | 0.001 | 0.003 | -0.004 | -0.009 | 0.007 |
| 310.2 | A | -0.0042 -0.1324 -0.0127 | 0.000 | 0.006 | 0.000 | 0.001 | 0.000 | 0.000 | 0.002 |
| 311.2 | A | 0.0658 0.5105 0.0921 | 0.001 | 0.089 | 0.003 | 0.016 | 0.002 | 0.011 | 0.031 |
| 311.9 | A | -0.0076 -0.5785 -0.0804 | 0.000 | 0.114 | 0.002 | 0.016 | 0.000 | 0.001 | 0.039 |
| 314.7 | A | -0.0768 0.0802 -0.0873 | 0.002 | 0.002 | 0.003 | -0.002 | 0.002 | -0.002 | 0.002 |
| 315.5 | A | 0.0738 -0.0035 0.0471 | 0.002 | 0.000 | 0.001 | 0.000 | 0.001 | 0.000 | 0.001 |
| 316.1 | A | 0.3991 -0.2060 0.0495 | 0.053 | 0.014 | 0.001 | -0.003 | 0.007 | -0.027 | 0.022 |
| 319.5 | A | -0.1126 0.0000 -0.2854 | 0.004 | 0.000 | 0.026 | 0.000 | 0.010 | 0.000 | 0.010 |
| 320.1 | A | 0.0468 -0.0095 0.1355 | 0.001 | 0.000 | 0.006 | 0.000 | 0.002 | 0.000 | 0.002 |
| 320.3 | A | -0.0625 -0.0041 -0.1728 | 0.001 | 0.000 | 0.010 | 0.000 | 0.003 | 0.000 | 0.004 |
| 321.3 | A | 0.2167 -0.0189 0.5511 | 0.015 | 0.000 | 0.097 | -0.003 | 0.038 | -0.001 | 0.037 |
| 321.7 | A | 0.0161 -0.0100 0.0509 | 0.000 | 0.000 | 0.001 | 0.000 | 0.000 | 0.000 | 0.000 |
| 326.7 | A | 0.0007 0.0344 -0.0009 | 0.000 | 0.000 | 0.000 | 0.000 | 0.000 | 0.000 | 0.000 |
| 328.2 | A | -0.0003 -0.0385 0.0001 | 0.000 | 0.000 | 0.000 | 0.000 | 0.000 | 0.000 | 0.000 |
| 329.8 | A | 0.1750 -0.0124 0.1207 | 0.009 | 0.000 | 0.004 | 0.000 | 0.006 | -0.001 | 0.005 |
| 332.9 | A | -0.0685 -0.0039 -0.1220 | 0.001 | 0.000 | 0.004 | 0.000 | 0.002 | 0.000 | 0.002 |

With ε∞, the static permittivity is:

```
 5.213   0.019  -0.035
 0.019   4.566   0.000
-0.035   0.000   4.684
```

Its principal values are 4.57, 4.68 and 5.22, with a mean of 4.82, of which the lattice gives 33%. It is the value at fixed cell shape, harmonic and at 0 K.

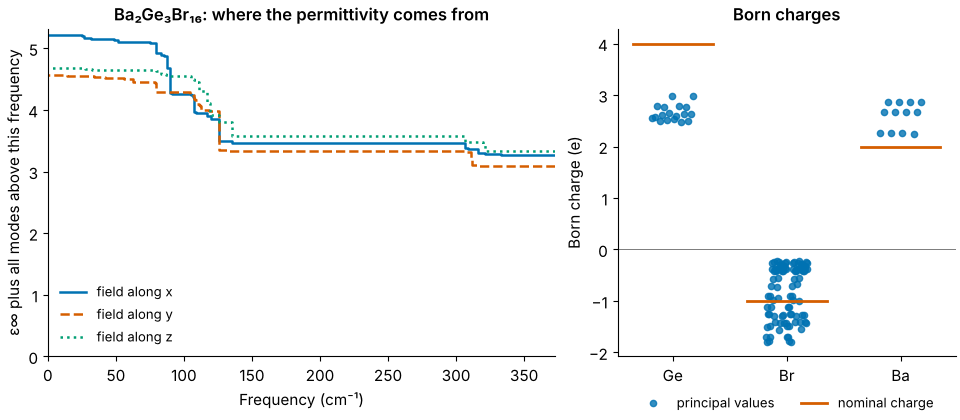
Left: the diagonal entries of the permittivity of polymorph S1 of Ba2Ge3Br16, as ε∞ plus what each real polar mode adds, summed from the highest mode down, so that they reach the static values at zero frequency. Right: the three principal values of the Born charge of each site, by element.

## Longitudinal modes

A long longitudinal wave of polarisation carries its own field, which stiffens it. For a wave along the unit vector q, the dynamical matrix gains 4π(e²/4πε₀) (q·p)(q·p)′/(V q·ε∞·q) between any two polar modes. The table has the polar modes' frequencies in cm⁻¹, in order, without that field and for waves along each axis. A row needn't be one mode throughout, since the field mixes them.

| No field | q along x | q along y | q along z |
| --- | --- | --- | --- |
| 11.5 | 11.5 | 11.5 | 11.5 |
| 14.2 | 14.2 | 14.2 | 14.2 |
| 18.1 | 18.1 | 18.1 | 18.1 |
| 20.6 | 20.6 | 20.6 | 20.6 |
| 24.6 | 24.6 | 24.7 | 24.6 |
| 25.2 | 25.2 | 25.2 | 25.2 |
| 26.4 | 26.5 | 26.4 | 26.4 |
| 26.9 | 26.9 | 26.9 | 26.9 |
| 27.1 | 27.2 | 27.1 | 27.1 |
| 27.7 | 27.7 | 27.7 | 27.8 |
| 28.7 | 28.7 | 28.7 | 28.7 |
| 29.7 | 29.7 | 29.7 | 29.7 |
| 31.2 | 31.2 | 31.2 | 31.2 |
| 31.3 | 31.3 | 31.3 | 31.3 |
| 31.7 | 31.7 | 31.7 | 31.7 |
| 32.5 | 32.5 | 32.5 | 32.5 |
| 33.1 | 33.1 | 33.1 | 33.1 |
| 33.9 | 33.9 | 33.9 | 33.9 |
| 34.2 | 34.2 | 34.2 | 34.2 |
| 35.9 | 35.9 | 35.9 | 35.9 |
| 36.3 | 36.3 | 36.3 | 36.3 |
| 37.2 | 37.2 | 37.2 | 37.2 |
| 37.5 | 37.5 | 37.5 | 37.5 |
| 38.0 | 38.0 | 38.0 | 38.0 |
| 38.6 | 38.6 | 38.6 | 38.6 |
| 39.0 | 39.0 | 39.0 | 39.0 |
| 39.6 | 39.6 | 39.6 | 39.6 |
| 41.5 | 41.5 | 41.5 | 41.5 |
| 42.0 | 42.0 | 42.0 | 42.0 |
| 42.9 | 42.9 | 42.9 | 42.9 |
| 44.2 | 44.2 | 44.2 | 44.2 |
| 45.8 | 45.8 | 45.8 | 45.8 |
| 48.3 | 48.3 | 48.3 | 48.3 |
| 48.9 | 48.9 | 48.9 | 48.9 |
| 51.4 | 51.5 | 51.4 | 51.4 |
| 53.5 | 53.5 | 53.5 | 53.5 |
| 55.8 | 55.8 | 55.9 | 55.8 |
| 56.3 | 56.3 | 56.4 | 56.3 |
| 57.6 | 57.6 | 57.6 | 57.6 |
| 61.3 | 61.3 | 61.3 | 61.3 |
| 62.6 | 62.6 | 62.9 | 62.6 |
| 65.4 | 65.4 | 65.4 | 65.4 |
| 69.1 | 69.1 | 69.1 | 69.1 |
| 69.3 | 69.3 | 69.3 | 69.3 |
| 72.2 | 72.2 | 72.2 | 72.2 |
| 72.8 | 72.8 | 72.8 | 72.8 |
| 74.6 | 74.6 | 74.6 | 74.6 |
| 74.8 | 74.8 | 74.8 | 74.8 |
| 77.5 | 77.5 | 77.5 | 77.5 |
| 78.9 | 78.9 | 78.9 | 78.9 |
| 79.1 | 79.5 | 79.2 | 79.2 |
| 79.7 | 79.7 | 79.7 | 79.7 |
| 79.7 | 80.1 | 80.8 | 79.7 |
| 81.3 | 81.3 | 81.3 | 81.3 |
| 82.5 | 82.5 | 82.5 | 82.5 |
| 83.2 | 83.3 | 83.2 | 83.5 |
| 83.6 | 83.6 | 83.6 | 83.6 |
| 84.3 | 84.3 | 84.3 | 84.3 |
| 85.6 | 85.6 | 85.6 | 85.6 |
| 86.0 | 86.0 | 86.0 | 86.0 |
| 86.6 | 86.6 | 86.6 | 86.6 |
| 87.6 | 88.1 | 87.6 | 87.6 |
| 89.7 | 89.9 | 89.7 | 89.8 |
| 89.9 | 91.3 | 89.9 | 89.9 |
| 91.3 | 93.6 | 91.3 | 91.3 |
| 93.8 | 94.5 | 93.8 | 93.8 |
| 98.9 | 98.9 | 98.9 | 98.9 |
| 99.5 | 99.5 | 99.5 | 99.5 |
| 104.4 | 104.4 | 104.6 | 104.4 |
| 105.3 | 105.4 | 105.3 | 105.6 |
| 106.6 | 106.7 | 106.7 | 106.6 |
| 107.1 | 107.1 | 107.2 | 107.1 |
| 107.2 | 108.4 | 107.7 | 107.3 |
| 108.4 | 108.7 | 108.4 | 108.4 |
| 108.8 | 109.2 | 108.8 | 108.9 |
| 109.2 | 109.6 | 109.2 | 109.2 |
| 109.6 | 109.9 | 109.6 | 109.6 |
| 109.9 | 110.4 | 110.4 | 109.9 |
| 110.8 | 110.9 | 110.9 | 110.9 |
| 111.0 | 111.1 | 111.1 | 111.1 |
| 111.2 | 111.3 | 111.3 | 111.7 |
| 111.7 | 111.7 | 111.8 | 112.0 |
| 112.1 | 112.1 | 112.1 | 112.2 |
| 112.9 | 112.9 | 113.1 | 112.9 |
| 113.1 | 113.1 | 113.8 | 113.1 |
| 114.0 | 114.0 | 114.1 | 114.0 |
| 117.2 | 117.6 | 117.2 | 117.9 |
| 118.5 | 118.5 | 118.5 | 118.5 |
| 119.0 | 119.0 | 119.0 | 119.2 |
| 119.2 | 119.2 | 119.2 | 119.7 |
| 119.8 | 120.4 | 119.8 | 122.3 |
| 125.4 | 126.0 | 125.4 | 126.0 |
| 126.0 | 128.7 | 128.7 | 128.1 |
| 128.7 | 132.0 | 132.0 | 128.7 |
| 132.0 | 132.8 | 132.8 | 132.0 |
| 132.8 | 133.3 | 133.0 | 132.8 |
| 133.3 | 133.8 | 135.7 | 133.3 |
| 135.7 | 138.2 | 138.6 | 138.6 |
| 138.6 | 138.6 | 140.1 | 142.8 |
| 220.2 | 220.2 | 220.2 | 220.2 |
| 220.7 | 220.7 | 220.7 | 220.9 |
| 221.6 | 221.6 | 221.6 | 221.6 |
| 222.0 | 222.0 | 222.0 | 222.1 |
| 225.5 | 225.5 | 225.5 | 225.5 |
| 225.7 | 225.7 | 225.7 | 225.7 |
| 306.4 | 308.0 | 306.5 | 308.0 |
| 308.0 | 308.4 | 308.0 | 308.6 |
| 309.1 | 310.2 | 309.1 | 309.3 |
| 310.2 | 310.2 | 310.3 | 310.2 |
| 311.2 | 311.3 | 311.5 | 311.3 |
| 311.9 | 311.9 | 314.6 | 312.0 |
| 314.7 | 314.7 | 315.5 | 314.8 |
| 315.5 | 315.6 | 315.7 | 315.6 |
| 316.1 | 318.5 | 319.5 | 316.1 |
| 319.5 | 319.8 | 320.1 | 319.7 |
| 320.1 | 320.2 | 320.3 | 320.2 |
| 320.3 | 320.4 | 321.3 | 320.4 |
| 321.3 | 321.7 | 321.7 | 321.7 |
| 321.7 | 323.6 | 324.3 | 326.7 |
| 326.7 | 326.7 | 326.8 | 328.1 |
| 328.2 | 328.2 | 328.3 | 328.2 |
| 329.8 | 330.7 | 329.8 | 330.8 |
| 332.9 | 333.1 | 332.9 | 333.9 |

The Lyddane–Sachs–Teller relation checks the bookkeeping: the product of the squared frequencies with the field, over that without it, has to equal ε(0)/ε∞ along q. Along x the product is 1.591, and 5.213/3.276 = 1.591. Along y the product is 1.477, and 4.566/3.092 = 1.477. Along z the product is 1.408, and 4.684/3.327 = 1.408.

Over all directions the highest polar vibration reaches 334 cm⁻¹, against 333 without the field.

## Error bars

The mean of ε∞ is 3.23 ± 0.01. Worked out again, it changes by 0.005 with ε∞ raised by the program's estimate of its error.

The mean static permittivity is 4.82 ± 0.02. Worked out again, it changes by 0.005 with every frequency raised by 0.16%, as the tests moved the first frozen mode, with its noise added in quadrature; by 0.014 with the Born charges raised by the program's estimate of their error; by 0.005 with ε∞ raised by the program's estimate of its error. In quadrature those give 0.016.

The error bars are numerical, and rounded up. They leave out the functional's own error, which is usually the larger, and all effects of temperature.

```
Our DFT code, r²SCAN, ε∞ and the Born charges: 42 atoms (P1 at rest), 3×3×1 k-points, 500 eV, 5 s on one NVIDIA H100 GPU
```

## Limits

The static value is harmonic, at 0 K and fixed cell shape, and leaves out any conduction by ions or electrons.
